# Thermal conductivity of the lattice: ZrBClO3, polymorph S1

The DFT runs are in VASP (r²SCAN+rVV10).

The nominal charges in ZrBClO3 are Zr +4, B +3, Cl -1 and O -2.

The phonons here are calculated in the learned interatomic potential that was used for the structure search.

Phonons carry heat in two ways. Each mode travels as a particle until it is scattered, which gives κ = Σ c·v·v·τ/V from its heat capacity c, group velocity v and lifetime τ. Where branches lie closer together than their widths, heat also passes between them like a wave. That second part, the coherence, comes from the terms of the Green–Kubo formula that join two different branches at one wave vector, each weighted by a Lorentzian of their difference in frequency with the sum of their widths. It is negligible in simple crystals, but its share grows with temperature, and it can dominate in large or soft cells. Both need the modes' widths, and so the cubic part of the energy.

## Polymorph S1

The structure (24 atoms in the primitive cell) is at rest in the potential, and its harmonic constants come from a supercell of 2736 atoms.

### How anharmonic it is

Six supercells were drawn at each temperature from the harmonic phonons' own distribution of displacements, with zero-point motion and without modes under 0.3 THz. The measure is the rms of the force that the harmonic constants miss, over the rms of the whole force. The test's supercell is smaller than the phonons', and has harmonic constants of its own. Perturbation theory is taken here to be rough where that passes 0.4.

| T (K) | All atoms | B | O | Cl | Zr |
| --- | --- | --- | --- | --- | --- |
| 100 | 0.197 | 0.206 | 0.196 | 0.161 | 0.155 |
| 300 | 0.229 | 0.233 | 0.226 | 0.251 | 0.219 |
| 600 | 0.291 | 0.293 | 0.297 | 0.326 | 0.258 |

### Third-order force constants

Each atom of the primitive cell was moved by ±0.03 Å along each axis, together with each atom within 5.44 Å of it, in a supercell of 96 atoms. That took 38,304 supercells. From the force F on a third atom, Φ = −[F(+,+) − F(+,−) − F(−,+) + F(−,−)]/(4h²), where h is the step. The constants were kept for the 25,848 ordered sets of three atoms, the first in the primitive cell, that all lie within that range of one another. They should not depend on the order of the three, and averaging over the orders changed them by 0.24%. They should also sum to zero over any one atom, since moving the whole crystal costs nothing. The cut-off breaks that rule slightly, and restoring it changed them by 0.94%.

### Widths

A mode decays into two others, or merges with one, at a rate given by the golden rule, and its width is that rate over 2π. The sum runs over a mesh of 252 wave vectors, of which 64 are distinct, with tetrahedra for the conservation of energy. Natural isotopes add a width that doesn't depend on temperature. Widths here are full widths in THz, and a lifetime is τ = 1/(2π × width). These are the optical modes at Γ. The rule fails for a mode that is wider than its frequency, and overstates the isotopes' width in a flat branch. No separate long-range electric term is added to the phonons, so the splitting of longitudinal from transverse optical modes is missing at Γ and rough near it.

| Mode | THz | Width at 100 K | 300 K | 600 K | From isotopes | Lifetime at 300 K (ps) |
| --- | --- | --- | --- | --- | --- | --- |
| 4 | 2.88 | 0.0053 | 0.0268 | 0.0578 | 0.0003 | 5.87 |
| 5 | 3.07 | 0.0113 | 0.0613 | 0.1339 | 0.0058 | 2.37 |
| 6 | 3.08 | 0.0098 | 0.0422 | 0.0883 | 0.0027 | 3.55 |
| 7 | 3.13 | 0.0194 | 0.0791 | 0.1646 | 0.0004 | 2.00 |
| 8 | 3.16 | 0.0066 | 0.0328 | 0.0705 | 0.0065 | 4.04 |
| 9 | 3.31 | 0.0098 | 0.0495 | 0.1065 | 0.0102 | 2.66 |
| 10 | 3.34 | 0.0067 | 0.0358 | 0.0780 | 0.0095 | 3.52 |
| 11 | 3.58 | 0.0116 | 0.0471 | 0.0982 | 0.0055 | 3.03 |
| 12 | 3.59 | 0.0137 | 0.0585 | 0.1219 | 0.0071 | 2.43 |
| 13 | 3.61 | 0.0158 | 0.0698 | 0.1459 | 0.0064 | 2.09 |
| 14 | 4.42 | 0.0365 | 0.1575 | 0.3292 | 0.0002 | 1.01 |
| 15 | 4.80 | 0.0231 | 0.0852 | 0.1774 | 0.0017 | 1.83 |
| 16 | 4.90 | 0.0280 | 0.1139 | 0.2378 | 0.0007 | 1.39 |
| 17 | 5.07 | 0.0170 | 0.0722 | 0.1523 | 0.0007 | 2.18 |
| 18 | 5.11 | 0.0204 | 0.0829 | 0.1743 | 0.0006 | 1.91 |
| 19 | 5.18 | 0.0157 | 0.0607 | 0.1273 | 0.0025 | 2.52 |
| 20 | 5.23 | 0.0307 | 0.1140 | 0.2355 | 0.0013 | 1.38 |
| 21 | 5.44 | 0.0332 | 0.1316 | 0.2738 | 0.0022 | 1.19 |
| 22 | 5.58 | 0.0291 | 0.1114 | 0.2318 | 0.0002 | 1.43 |
| 23 | 6.47 | 0.0327 | 0.1409 | 0.3020 | 0.0002 | 1.13 |
| 24 | 6.55 | 0.0258 | 0.0909 | 0.1936 | 0.0008 | 1.73 |
| 25 | 6.56 | 0.0394 | 0.1326 | 0.2740 | 0.0010 | 1.19 |
| 26 | 6.70 | 0.0511 | 0.1542 | 0.3113 | 0.0032 | 1.01 |
| 27 | 6.94 | 0.0500 | 0.1545 | 0.3156 | 0.0130 | 0.950 |
| 28 | 7.02 | 0.0119 | 0.0516 | 0.1175 | 0.0051 | 2.81 |
| 29 | 7.66 | 0.0554 | 0.1552 | 0.3124 | 0.0179 | 0.919 |
| 30 | 7.73 | 0.0230 | 0.0667 | 0.1344 | 0.0006 | 2.36 |
| 31 | 7.86 | 0.0842 | 0.2620 | 0.5335 | 0.0037 | 0.599 |
| 32 | 8.06 | 0.0465 | 0.1237 | 0.2457 | 0.0070 | 1.22 |
| 33 | 8.08 | 0.0627 | 0.1917 | 0.3887 | 0.0026 | 0.819 |
| 34 | 8.18 | 0.0672 | 0.1932 | 0.3895 | 0.0054 | 0.801 |
| 35 | 8.36 | 0.0636 | 0.1852 | 0.3736 | 0.0021 | 0.850 |
| 36 | 8.70 | 0.0699 | 0.2032 | 0.4146 | 0.0005 | 0.781 |
| 37 | 8.81 | 0.0362 | 0.1060 | 0.2171 | 0.0002 | 1.50 |
| 38 | 9.16 | 0.0463 | 0.1591 | 0.3365 | 0.0034 | 0.980 |
| 39 | 9.38 | 0.1115 | 0.3028 | 0.6148 | 0.0043 | 0.518 |
| 40 | 9.79 | 0.0687 | 0.1768 | 0.3569 | 0.0125 | 0.841 |
| 41 | 11.11 | 0.0859 | 0.2761 | 0.5725 | 0.0000 | 0.576 |
| 42 | 11.16 | 0.1275 | 0.3984 | 0.8241 | 0.0070 | 0.393 |
| 43 | 11.25 | 0.1044 | 0.3148 | 0.6459 | 0.0069 | 0.495 |
| 44 | 11.43 | 0.1209 | 0.3528 | 0.7215 | 0.0073 | 0.442 |
| 45 | 12.40 | 0.1032 | 0.2341 | 0.4626 | 0.0004 | 0.679 |
| 46 | 13.07 | 0.1161 | 0.2541 | 0.4964 | 0.0018 | 0.622 |
| 47 | 14.29 | 0.2877 | 0.6012 | 1.1474 | 0.0042 | 0.263 |
| 48 | 14.30 | 0.3532 | 0.7348 | 1.4002 | 0.0042 | 0.215 |
| 49 | 16.95 | 0.1794 | 0.3297 | 0.6120 | 0.0000 | 0.483 |
| 50 | 17.18 | 0.1228 | 0.2186 | 0.4022 | 0.0099 | 0.697 |
| 51 | 18.52 | 0.0684 | 0.1178 | 0.2187 | 0.1306 | 0.641 |
| 52 | 18.54 | 0.1034 | 0.1749 | 0.3202 | 0.0488 | 0.712 |
| 53 | 19.87 | 0.0182 | 0.0350 | 0.0663 | 0.0631 | 1.62 |
| 54 | 19.98 | 0.0173 | 0.0336 | 0.0633 | 1.0945 | 0.141 |
| 55 | 20.08 | 0.0172 | 0.0332 | 0.0629 | 0.7389 | 0.206 |
| 56 | 20.45 | 0.0226 | 0.0408 | 0.0760 | 0.1019 | 1.12 |
| 57 | 22.44 | 0.0706 | 0.1076 | 0.1923 | 0.2470 | 0.449 |
| 58 | 22.49 | 0.1154 | 0.1707 | 0.3000 | 0.1346 | 0.521 |
| 59 | 22.57 | 0.0614 | 0.0947 | 0.1683 | 0.0269 | 1.31 |
| 60 | 23.77 | 0.0385 | 0.0971 | 0.2199 | 0.0000 | 1.64 |
| 61 | 32.32 | 0.0399 | 0.0659 | 0.1230 | 0.0111 | 2.07 |
| 62 | 32.58 | 0.0220 | 0.0521 | 0.1130 | 0.0185 | 2.25 |
| 63 | 32.59 | 0.0476 | 0.0790 | 0.1475 | 0.0181 | 1.64 |
| 64 | 32.95 | 0.0402 | 0.0788 | 0.1594 | 0.0001 | 2.02 |
| 65 | 34.86 | 0.0575 | 0.2485 | 0.5889 | 0.0668 | 0.505 |
| 66 | 34.97 | 0.0658 | 0.2273 | 0.5172 | 0.5330 | 0.209 |
| 67 | 36.33 | 0.0613 | 0.1393 | 0.2867 | 0.5504 | 0.231 |
| 68 | 36.49 | 0.0284 | 0.1365 | 0.3334 | 1.5239 | 0.0959 |
| 69 | 40.90 | 0.1416 | 0.2803 | 0.5216 | 0.0000 | 0.568 |
| 70 | 41.63 | 0.2059 | 0.3491 | 0.6078 | 0.7392 | 0.146 |
| 71 | 42.40 | 0.2562 | 0.4124 | 0.7007 | 0.2541 | 0.239 |
| 72 | 45.67 | 0.3479 | 0.4778 | 0.7486 | 0.1062 | 0.273 |

Over the whole mesh at 300 K, with the branches numbered by frequency and the means weighted by heat capacity:

| Branch | Mean THz | Heat capacity (kJ/(m³ K)) | Mean speed (km/s) | Mean width (THz) | Particle conductivity (mW/(m K)) |
| --- | --- | --- | --- | --- | --- |
| 1 | 1.72 | 38.1 | 2.468 | 0.0236 | 994.7 |
| 2 | 1.99 | 38.0 | 2.004 | 0.0271 | 654.8 |
| 3 | 2.44 | 37.8 | 2.014 | 0.0320 | 612.7 |
| 4 | 2.71 | 37.9 | 1.270 | 0.0358 | 189.3 |
| 5 | 2.97 | 37.8 | 0.980 | 0.0458 | 68.4 |
| 6 | 3.07 | 37.7 | 0.715 | 0.0488 | 32.8 |
| 7 | 3.22 | 37.6 | 0.645 | 0.0508 | 22.6 |
| 8 | 3.29 | 37.6 | 0.743 | 0.0505 | 30.5 |
| 9 | 3.52 | 37.5 | 0.690 | 0.0535 | 22.3 |
| 10 | 3.57 | 37.5 | 0.759 | 0.0552 | 24.9 |
| 11 | 3.73 | 37.4 | 0.888 | 0.0632 | 37.3 |
| 12 | 3.83 | 37.3 | 1.094 | 0.0650 | 57.2 |
| 13 | 4.17 | 37.1 | 1.179 | 0.0793 | 66.5 |
| 14 | 4.34 | 37.0 | 1.217 | 0.0951 | 40.9 |
| 15 | 4.67 | 36.7 | 1.184 | 0.0907 | 38.9 |
| 16 | 4.80 | 36.6 | 1.350 | 0.0906 | 51.2 |
| 17 | 5.08 | 36.4 | 1.086 | 0.0970 | 42.3 |
| 18 | 5.18 | 36.4 | 1.157 | 0.0979 | 45.4 |
| 19 | 5.40 | 36.2 | 1.220 | 0.1014 | 45.8 |
| 20 | 5.49 | 36.1 | 1.062 | 0.1026 | 27.2 |
| 21 | 5.84 | 35.8 | 1.415 | 0.1092 | 41.7 |
| 22 | 6.01 | 35.6 | 1.440 | 0.1173 | 41.5 |
| 23 | 6.34 | 35.3 | 1.359 | 0.1329 | 35.6 |
| 24 | 6.58 | 35.1 | 1.138 | 0.1315 | 24.2 |
| 25 | 6.87 | 34.8 | 0.889 | 0.1264 | 17.2 |
| 26 | 6.95 | 34.7 | 0.749 | 0.1381 | 11.0 |
| 27 | 7.13 | 34.6 | 0.723 | 0.1499 | 9.2 |
| 28 | 7.22 | 34.5 | 0.907 | 0.1351 | 17.9 |
| 29 | 7.45 | 34.2 | 0.933 | 0.1489 | 13.9 |
| 30 | 7.55 | 34.1 | 0.837 | 0.1524 | 11.5 |
| 31 | 7.79 | 33.9 | 1.031 | 0.1595 | 17.1 |
| 32 | 7.92 | 33.7 | 0.900 | 0.1798 | 12.4 |
| 33 | 8.18 | 33.4 | 0.806 | 0.1716 | 8.8 |
| 34 | 8.26 | 33.3 | 0.890 | 0.1686 | 10.5 |
| 35 | 8.50 | 33.1 | 0.679 | 0.1676 | 7.4 |
| 36 | 8.62 | 32.9 | 0.860 | 0.1685 | 10.6 |
| 37 | 9.13 | 32.3 | 1.146 | 0.1972 | 13.2 |
| 38 | 9.27 | 32.1 | 1.108 | 0.2121 | 12.5 |
| 39 | 9.54 | 31.8 | 0.790 | 0.2027 | 6.3 |
| 40 | 9.73 | 31.6 | 0.780 | 0.2235 | 6.2 |
| 41 | 11.25 | 29.6 | 0.531 | 0.3479 | 1.7 |
| 42 | 11.30 | 29.5 | 0.510 | 0.3543 | 1.8 |
| 43 | 11.64 | 29.1 | 0.945 | 0.3906 | 5.0 |
| 44 | 11.82 | 28.8 | 1.268 | 0.3557 | 10.8 |
| 45 | 13.05 | 27.1 | 1.332 | 0.2902 | 11.3 |
| 46 | 13.29 | 26.7 | 1.965 | 0.3121 | 26.8 |
| 47 | 14.29 | 25.3 | 1.601 | 0.4956 | 9.0 |
| 48 | 14.59 | 24.9 | 2.030 | 0.5005 | 13.3 |
| 49 | 17.53 | 20.7 | 1.430 | 0.2618 | 10.4 |
| 50 | 17.60 | 20.7 | 1.366 | 0.2552 | 9.5 |
| 51 | 18.42 | 19.5 | 0.455 | 0.2634 | 1.2 |
| 52 | 18.44 | 19.5 | 0.427 | 0.2780 | 0.9 |
| 53 | 19.96 | 17.5 | 0.255 | 1.0454 | 0.1 |
| 54 | 20.02 | 17.4 | 0.298 | 1.1270 | 0.2 |
| 55 | 20.22 | 17.2 | 0.445 | 0.8520 | 0.6 |
| 56 | 20.30 | 17.1 | 0.395 | 0.7192 | 0.7 |
| 57 | 22.43 | 14.5 | 0.374 | 0.2371 | 0.7 |
| 58 | 22.49 | 14.4 | 0.523 | 0.2265 | 1.4 |
| 59 | 22.92 | 13.9 | 1.014 | 0.1708 | 5.2 |
| 60 | 23.26 | 13.5 | 1.094 | 0.1395 | 7.0 |
| 61 | 32.36 | 5.9 | 0.238 | 0.1309 | 0.2 |
| 62 | 32.42 | 5.9 | 0.298 | 0.1327 | 0.3 |
| 63 | 32.56 | 5.8 | 0.555 | 0.1126 | 1.0 |
| 64 | 32.67 | 5.7 | 0.627 | 0.1027 | 1.3 |
| 65 | 35.55 | 4.2 | 1.911 | 0.5879 | 2.0 |
| 66 | 35.86 | 4.1 | 2.269 | 0.9139 | 3.8 |
| 67 | 36.65 | 3.8 | 1.226 | 1.1636 | 1.0 |
| 68 | 36.83 | 3.7 | 1.811 | 0.9635 | 4.2 |
| 69 | 41.55 | 2.2 | 1.749 | 0.8854 | 0.5 |
| 70 | 41.99 | 2.1 | 1.781 | 1.1451 | 0.5 |
| 71 | 44.01 | 1.7 | 3.841 | 0.8503 | 2.0 |
| 72 | 44.57 | 1.6 | 2.952 | 0.8935 | 0.9 |

The heat capacity comes to 1.90 MJ/(m³ K), and the last column to 3.57 W/(m K). The mean mode moves at 1.06 km/s and has a width of 0.19 THz, against a mean spacing between branches of 46.20/72 = 0.64 THz. Weighted by the particle conductivity, the median speed is 2.96 km/s, the median lifetime 6.2 ps and the median mean free path 21 nm.

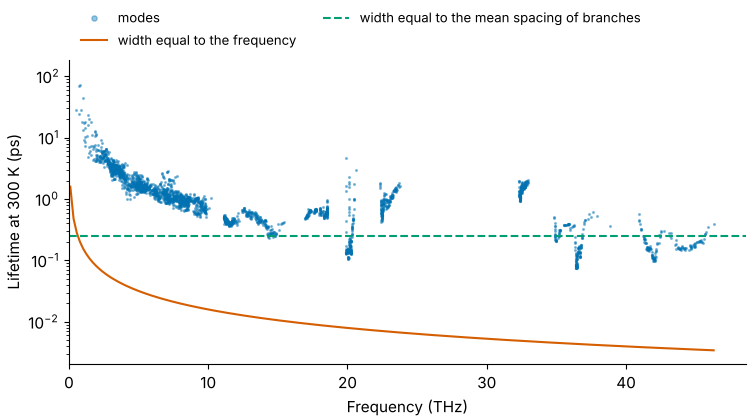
The lifetimes at 300 K of 2,500 modes of S1, picked at random from the mesh's distinct wave vectors. Modes below the dashed line overlap their neighbours, as do some above it where branches crowd. Below the solid line a mode would hardly oscillate, and none of those drawn lies there.

### The conductivity

Conductivities are in W/(m K). x, y and z are the Cartesian axes in which the conventional cell's unit vectors are a = (1.000, 0.000, 0.000), b = (0.000, 1.000, 0.000), c = (0.000, 0.000, 1.000).

| T (K) | xx | yy | zz | yz | xz | xy | Mean as particles | Mean between branches | Mean in total | Width ÷ frequency, capped at 100%, mean by heat capacity |
| --- | --- | --- | --- | --- | --- | --- | --- | --- | --- | --- |
| 50 | 21.450 | 66.020 | 29.260 | 0.000 | 0.000 | 0.000 | 38.835 | 0.075 | 38.910 | 0.1% |
| 100 | 7.395 | 22.354 | 9.337 | 0.000 | 0.000 | 0.000 | 12.791 | 0.238 | 13.029 | 0.5% |
| 150 | 4.691 | 13.371 | 5.740 | 0.000 | 0.000 | 0.000 | 7.601 | 0.333 | 7.934 | 0.8% |
| 200 | 3.572 | 9.730 | 4.287 | 0.000 | 0.000 | 0.000 | 5.468 | 0.395 | 5.863 | 1.2% |
| 300 | 2.559 | 6.569 | 3.005 | 0.000 | 0.000 | 0.000 | 3.570 | 0.475 | 4.044 | 1.8% |
| 400 | 2.084 | 5.142 | 2.422 | 0.000 | 0.000 | 0.000 | 2.688 | 0.528 | 3.216 | 2.3% |
| 500 | 1.808 | 4.325 | 2.089 | 0.000 | 0.000 | 0.000 | 2.174 | 0.567 | 2.741 | 2.8% |
| 600 | 1.626 | 3.789 | 1.875 | 0.000 | 0.000 | 0.000 | 1.832 | 0.597 | 2.430 | 3.3% |
| 750 | 1.445 | 3.253 | 1.664 | 0.000 | 0.000 | 0.000 | 1.489 | 0.632 | 2.121 | 4.1% |
| 900 | 1.323 | 2.892 | 1.525 | 0.000 | 0.000 | 0.000 | 1.256 | 0.658 | 1.914 | 4.8% |

At 300 K the principal values are 2.56, 3.01 and 6.57, and the terms between branches give 12% of the mean. From 300 to 600 K the mean goes as T to the power −0.73, where particles with a classical heat capacity would give −1. The value at 50 K hangs on few modes, and is the least sure.

With the heat capacity C, the mean conductivity gives the diffusivity κ/C, which sets how fast a change of temperature spreads, and the effusivity √(κC), which sets how much heat a surface takes up.

| T (K) | κ (W/(m K)) | C (MJ/(m³ K)) | Diffusivity (mm²/s) | Effusivity (W √s/(m² K)) |
| --- | --- | --- | --- | --- |
| 100 | 13.0 | 0.895 | 14.6 | 3410 |
| 300 | 4.04 | 1.90 | 2.13 | 2770 |
| 600 | 2.43 | 2.40 | 1.01 | 2410 |

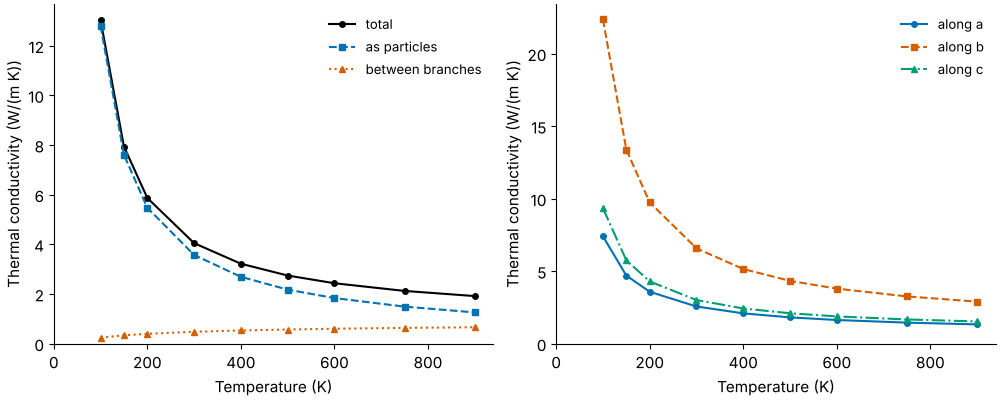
The lattice's thermal conductivity of S1, from the first run (on a mesh, with Lorentzian lines), as the mean over directions with its two parts (left), and in total along the conventional cell's axes (right).

### Which phonons carry it

| Frequency (THz) | Particle conductivity at 300 K (mW/(m K)) |
| --- | --- |
| 0.00 to 2.31 | 2007.2 |
| 2.31 to 4.63 | 872.5 |
| 4.63 to 6.94 | 388.8 |
| 6.94 to 9.26 | 142.6 |
| 9.26 to 11.57 | 29.4 |
| 11.57 to 13.89 | 50.4 |
| 13.89 to 16.20 | 23.3 |
| 16.20 to 18.52 | 22.0 |
| 18.52 to 20.83 | 1.6 |
| 20.83 to 23.15 | 8.3 |
| 23.15 to 25.46 | 6.1 |
| 25.46 to 27.78 | 0.0 |
| 27.78 to 30.09 | 0.0 |
| 30.09 to 32.41 | 0.3 |
| 32.41 to 34.72 | 2.5 |
| 34.72 to 37.04 | 7.4 |
| 37.04 to 39.35 | 3.6 |
| 39.35 to 41.67 | 0.3 |
| 41.67 to 43.98 | 2.0 |
| 43.98 to 46.29 | 1.6 |

| Mean free path up to (nm) | Share of the particle conductivity |
| --- | --- |
| 0.48 | 0.5% |
| 0.96 | 3.0% |
| 1.9 | 10.1% |
| 3.9 | 21.6% |
| 7.7 | 29.9% |
| 15 | 41.5% |
| 31 | 59.7% |
| 62 | 82.2% |
| 124 | 93.2% |
| 247 | 97.3% |

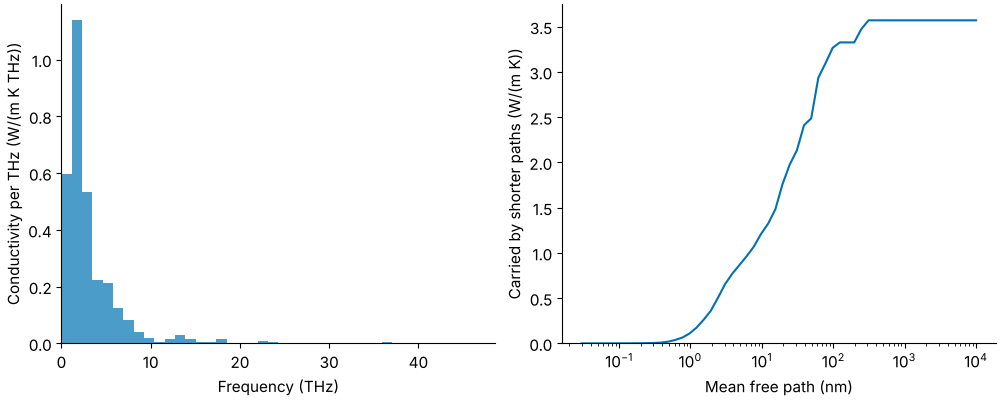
Which phonons of S1 carry the particle part of the conductivity at 300 K, by frequency (left) and accumulated over mean free path (right). Half of it comes from under 2.1 THz, and half from paths shorter than 21 nm.

Walls a distance L apart add a rate of about v/L to each mode. This is the mean conductivity with them, taking the terms between branches as unchanged, beside that of an isotopically pure crystal.

| T (K) | Large crystal | L = 10 nm | L = 30 nm | L = 100 nm | L = 1,000 nm | No isotopes |
| --- | --- | --- | --- | --- | --- | --- |
| 100 | 13.0 | 2.06 | 3.72 | 6.30 | 11.1 | 13.7 |
| 300 | 4.04 | 1.91 | 2.58 | 3.25 | 3.91 | 4.15 |
| 600 | 2.43 | 1.61 | 1.93 | 2.20 | 2.40 | 2.51 |

### Convergence

At 300 K, as means over directions in W/(m K):

| Run | Wave vectors | Range of the constants (Å) | As particles | Between branches | Total |
| --- | --- | --- | --- | --- | --- |
| Main | 252 | 5.44 | 3.570 | 0.475 | 4.044 |
| Coarser mesh | 100 | 5.44 | 3.063 | 0.467 | 3.530 |
| Coarser mesh and shorter range | 100 | 4.45 | 3.484 | 0.464 | 3.949 |

The bar below also uses the test against r²SCAN+rVV10 that was made for the thermal expansion, in which the potential's harmonic forces were 1.03 times DFT's, and its anharmonic ones 1.03 times.

The runs' differences give an error bar on the mean at 300 K. Where the finer mesh gives more, what a mesh misses is taken to go as its spacing. The particle part goes as the harmonic constants to the power 3.5, over the square of the cubic ones, and the coherence roughly as the root of the harmonic ones. Scaling each set to match DFT's forces gives the last two rows.

| Source | Arithmetic | Change (W/(m K)) |
| --- | --- | --- |
| Mesh, carried on to an endless one | (4.044 − 3.530)/(∛(252/100) − 1) | 1.425 |
| Range of the constants | 3.949 − 3.530 | 0.419 |
| The potential against DFT, in the particle part | 3.570 × (1.03²/1.03^3.5 − 1) | −0.155 |
| The potential against DFT, in the coherence | 0.475 × (1/√1.03 − 1) | −0.007 |

The root of the sum of their squares is 1.493 W/(m K).

A finite mesh misses the longest sound waves, and relaxation times treat collisions that keep the crystal momentum as if they resisted the flow. Both tend to make the value too low, and leaving out four-phonon scattering and defects makes it too high.

## The polymorph's values

At 300 K the mean is 4.0 ± 1.5 W/(m K). That bar is the mean's alone, and covers the mesh and the range of the third-order constants, and the potential's difference from DFT. It doesn't cover the harmonic supercell's size, four-phonon scattering, the shift of frequencies with temperature or defects, which may matter more.

At 300 K S1 conducts 2.56, 6.57 and 3.01 W/(m K) along its conventional axes a, b and c. Half of its particle part comes from mean free paths under 21 nm, and grains of 30 nm would bring the mean down to 2.58 W/(m K).

A screw axis or glide plane pairs bands on the zone's faces. Where the mesh has points there, their heat can be counted as coherence, so that share may be too high and the particle part too low. The total is hardly affected, but the figures for grains and free paths rest on the particle part. In S1 a coarser mesh changes the value at 300 K by −13%, so it isn't converged to better than that. With the force constants interpolated between the supercell's own wave vectors, S1 has imaginary modes down to 0.15i THz, which are left out of any sum that meets them. At q = (−2/29, 1/29, 2/29) in the conventional cell's reciprocal axes, interpolation gives 0.15i THz, and a supercell that holds that wave vector gives 0.27 THz. So that mode is an artefact of the interpolation. No separate long-range electric term is added to the phonons, so the splitting of longitudinal from transverse optical modes is missing at Γ and rough near it. The values are for a perfect crystal, and assume that the phase survives at each temperature.


